# Photoelasticity: ErAs3O9, polymorph S2

The nominal charges in ErAs3O9 are Er +3, As +5 and O -2.

The modes are from r²SCAN+rVV10, and the response to a field from r²SCAN, in our DFT code. The log of the vibrations tells of the 4f electrons.

A strain changes the refractive indices. The photoelastic tensor p is the slope of the inverse of ε∞ against the strain.

The relaxed cell was strained in each of the six ways, in both senses, with the atoms held at their fractional places. The stress in GPa, positive in tension, and the forces in eV/Å are from r²SCAN+rVV10 on a mesh of 6×4×4 k-points. ε∞ is from r²SCAN on a mesh of 4×3×3. Shears are engineering strains, and tensors are listed as xx, yy, zz, yz, xz and xy. Our DFT code returned:

```
strain xx +1%
stress 3.9629 1.2408 1.0507 0.0647 0.0000 0.0000
ε∞ 3.787033 3.762470 3.178614 -0.001180 0.000000 0.000000
O1 -0.04582 -0.01057 0.02525
O2 0.04582 -0.01057 0.02525
O3 0.00000 -0.00515 0.02871
O4 0.11807 0.03393 -0.06931
O5 -0.11807 0.03393 -0.06931
O6 0.00000 0.07156 -0.11177
O7 0.03958 0.00014 -0.01743
O8 -0.03958 0.00014 -0.01743
O9 0.00000 0.00521 -0.02861
O10 -0.11807 -0.03393 0.06931
O11 0.11807 -0.03393 0.06931
O12 0.00000 -0.07156 0.11177
O13 0.03958 -0.00014 0.01743
O14 0.00000 -0.00521 0.02861
O15 -0.03958 -0.00014 0.01743
O16 0.04582 0.01057 -0.02525
O17 -0.04582 0.01057 -0.02525
O18 0.00000 0.00515 -0.02871
As1 0.21818 -0.01463 -0.05364
As2 0.21818 0.01463 0.05364
As3 0.13290 0.00000 0.00000
As4 -0.13290 0.00000 0.00000
As5 -0.21818 0.01463 0.05364
As6 -0.21818 -0.01463 -0.05364
Er1 0.00000 0.02154 -0.00714
Er2 0.00000 -0.02154 0.00714

strain xx -1%
stress -4.2531 -1.3116 -1.1504 -0.0388 0.0000 0.0000
ε∞ 3.696192 3.720469 3.176110 0.001165 0.000000 0.000000
O1 0.05184 0.01512 -0.02573
O2 -0.05184 0.01512 -0.02573
O3 0.00000 0.00966 -0.03699
O4 -0.13074 -0.03608 0.07594
O5 0.13074 -0.03608 0.07594
O6 0.00000 -0.08262 0.12888
O7 -0.04070 -0.00697 0.01434
O8 0.04070 -0.00697 0.01434
O9 0.00000 -0.00635 0.03264
O10 0.13074 0.03608 -0.07594
O11 -0.13074 0.03608 -0.07594
O12 0.00000 0.08262 -0.12888
O13 -0.04070 0.00697 -0.01434
O14 0.00000 0.00635 -0.03264
O15 0.04070 0.00697 -0.01434
O16 -0.05184 -0.01512 0.02573
O17 0.05184 -0.01512 0.02573
O18 0.00000 -0.00966 0.03699
As1 -0.23975 0.00704 0.05747
As2 -0.23975 -0.00704 -0.05747
As3 -0.14049 0.00000 0.00000
As4 0.14049 0.00000 0.00000
As5 0.23975 -0.00704 -0.05747
As6 0.23975 0.00704 0.05747
Er1 0.00000 -0.02239 0.00979
Er2 0.00000 0.02239 -0.00979

strain yy +1%
stress 1.2239 3.9796 1.0509 -0.0721 0.0000 0.0000
ε∞ 3.762396 3.787114 3.178615 0.001191 0.000000 0.000000
O1 0.00396 0.03410 0.02717
O2 -0.00396 0.03410 0.02717
O3 0.00000 -0.04667 0.02489
O4 0.02152 -0.11347 -0.09788
O5 -0.02152 -0.11347 -0.09788
O6 0.00000 0.09137 -0.05464
O7 0.00242 -0.02338 -0.02418
O8 -0.00242 -0.02338 -0.02418
O9 0.00000 0.04607 -0.01513
O10 -0.02152 0.11347 0.09788
O11 0.02152 0.11347 0.09788
O12 0.00000 -0.09137 0.05464
O13 0.00242 0.02338 0.02418
O14 0.00000 -0.04607 0.01513
O15 -0.00242 0.02338 0.02418
O16 -0.00396 -0.03410 -0.02717
O17 0.00396 -0.03410 -0.02717
O18 0.00000 0.04667 -0.02489
As1 -0.20013 0.04852 0.05406
As2 -0.20013 -0.04852 -0.05406
As3 -0.17599 0.00000 0.00000
As4 0.17599 0.00000 0.00000
As5 0.20013 -0.04852 -0.05406
As6 0.20013 0.04852 0.05406
Er1 0.00000 -0.02113 -0.00714
Er2 0.00000 0.02113 0.00714

strain yy -1%
stress -1.3296 -4.2348 -1.1506 0.0309 0.0000 0.0000
ε∞ 3.720379 3.696274 3.176109 -0.001150 0.000000 0.000000
O1 -0.00227 -0.04435 -0.03367
O2 0.00227 -0.04435 -0.03367
O3 0.00000 0.04390 -0.02113
O4 -0.02709 0.12828 0.11097
O5 0.02709 0.12828 0.11097
O6 0.00000 -0.09778 0.05886
O7 -0.00021 0.03160 0.02731
O8 0.00021 0.03160 0.02731
O9 0.00000 -0.03794 0.00672
O10 0.02709 -0.12828 -0.11097
O11 -0.02709 -0.12828 -0.11097
O12 0.00000 0.09778 -0.05886
O13 -0.00021 -0.03160 -0.02731
O14 0.00000 0.03794 -0.00672
O15 0.00021 -0.03160 -0.02731
O16 0.00227 0.04435 0.03367
O17 -0.00227 0.04435 0.03367
O18 0.00000 -0.04390 0.02113
As1 0.20866 -0.05803 -0.05702
As2 0.20866 0.05803 0.05702
As3 0.19517 0.00000 0.00000
As4 -0.19517 0.00000 0.00000
As5 -0.20866 0.05803 0.05702
As6 -0.20866 -0.05803 -0.05702
Er1 0.00000 0.02282 0.00979
Er2 0.00000 -0.02282 -0.00979

strain zz +1%
stress 1.0475 1.0475 3.4322 0.0000 0.0000 0.0000
ε∞ 3.749869 3.749869 3.192463 0.000000 0.000000 0.000000
O1 -0.02695 0.01556 0.17208
O2 0.02695 0.01556 0.17208
O3 0.00000 -0.03112 0.17208
O4 0.06380 -0.03684 -0.25254
O5 -0.06380 -0.03684 -0.25254
O6 0.00000 0.07368 -0.25254
O7 0.04261 -0.02460 -0.18271
O8 -0.04261 -0.02460 -0.18271
O9 0.00000 0.04921 -0.18271
O10 -0.06380 0.03684 0.25254
O11 0.06380 0.03684 0.25254
O12 0.00000 -0.07368 0.25254
O13 0.04261 0.02460 0.18271
O14 0.00000 -0.04921 0.18271
O15 -0.04261 0.02460 0.18271
O16 0.02695 -0.01556 -0.17208
O17 -0.02695 -0.01556 -0.17208
O18 0.00000 0.03112 -0.17208
As1 -0.00873 -0.01513 0.00000
As2 -0.00873 0.01513 0.00000
As3 0.01747 0.00000 0.00000
As4 -0.01747 0.00000 0.00000
As5 0.00873 0.01513 0.00000
As6 0.00873 -0.01513 0.00000
Er1 0.00000 0.00000 -0.01920
Er2 0.00000 0.00000 0.01920

strain zz -1%
stress -1.1534 -1.1534 -3.5491 0.0000 0.0000 0.0000
ε∞ 3.732464 3.732464 3.161974 0.000000 0.000000 0.000000
O1 0.02984 -0.01723 -0.17761
O2 -0.02984 -0.01723 -0.17761
O3 0.00000 0.03446 -0.17761
O4 -0.07280 0.04203 0.26201
O5 0.07280 0.04203 0.26201
O6 0.00000 -0.08406 0.26201
O7 -0.04176 0.02411 0.18463
O8 0.04176 0.02411 0.18463
O9 0.00000 -0.04822 0.18463
O10 0.07280 -0.04203 -0.26201
O11 -0.07280 -0.04203 -0.26201
O12 0.00000 0.08406 -0.26201
O13 -0.04176 -0.02411 -0.18463
O14 0.00000 0.04822 -0.18463
O15 0.04176 -0.02411 -0.18463
O16 -0.02984 0.01723 0.17761
O17 0.02984 0.01723 0.17761
O18 0.00000 -0.03446 0.17761
As1 0.00497 0.00861 0.00000
As2 0.00497 -0.00861 0.00000
As3 -0.00994 0.00000 0.00000
As4 0.00994 0.00000 0.00000
As5 -0.00497 -0.00861 0.00000
As6 -0.00497 0.00861 0.00000
Er1 0.00000 0.00000 0.02301
Er2 0.00000 0.00000 -0.02301

strain yz +2%
stress 0.0482 -0.2218 -0.1220 2.9771 0.0000 0.0000
ε∞ 3.740624 3.741471 3.177003 0.018768 0.000000 0.000000
O1 0.03916 0.15269 0.04382
O2 -0.03916 0.15269 0.04382
O3 0.00000 0.07750 -0.10747
O4 -0.07784 -0.31125 -0.07833
O5 0.07784 -0.31125 -0.07833
O6 0.00000 -0.19014 0.19444
O7 -0.05146 -0.17027 -0.06758
O8 0.05146 -0.17027 -0.06758
O9 0.00000 -0.07191 0.14982
O10 0.07784 0.31125 0.07833
O11 -0.07784 0.31125 0.07833
O12 0.00000 0.19014 -0.19444
O13 -0.05146 0.17027 0.06758
O14 0.00000 0.07191 -0.14982
O15 0.05146 0.17027 0.06758
O16 -0.03916 -0.15269 -0.04382
O17 0.03916 -0.15269 -0.04382
O18 0.00000 -0.07750 0.10747
As1 -0.21794 0.10144 -0.01660
As2 -0.21794 -0.10144 0.01660
As3 -0.02872 0.00000 0.00000
As4 0.02872 0.00000 0.00000
As5 0.21794 -0.10144 0.01660
As6 0.21794 0.10144 -0.01660
Er1 0.00000 -0.02617 0.00242
Er2 0.00000 0.02617 -0.00242

strain yz -2%
stress -0.1606 -0.0156 -0.1213 -2.9770 0.0000 0.0000
ε∞ 3.741133 3.740673 3.176809 -0.018147 0.000000 0.000000
O1 -0.04147 -0.15588 -0.06299
O2 0.04147 -0.15588 -0.06299
O3 0.00000 -0.09092 0.10593
O4 0.07252 0.32439 0.10849
O5 -0.07252 0.32439 0.10849
O6 0.00000 0.18499 -0.17912
O7 0.05515 0.17430 0.08359
O8 -0.05515 0.17430 0.08359
O9 0.00000 0.08735 -0.15224
O10 -0.07252 -0.32439 -0.10849
O11 0.07252 -0.32439 -0.10849
O12 0.00000 -0.18499 0.17912
O13 0.05515 -0.17430 -0.08359
O14 0.00000 -0.08735 0.15224
O15 -0.05515 -0.17430 -0.08359
O16 0.04147 0.15588 0.06299
O17 -0.04147 0.15588 0.06299
O18 0.00000 0.09092 -0.10593
As1 0.22646 -0.11117 0.00993
As2 0.22646 0.11117 -0.00993
As3 0.04752 0.00000 0.00000
As4 -0.04752 0.00000 0.00000
As5 -0.22646 0.11117 -0.00993
As6 -0.22646 -0.11117 0.00993
Er1 0.00000 0.02512 0.00241
Er2 0.00000 -0.02512 -0.00241

strain xz +2%
stress -0.1187 -0.0562 -0.1217 0.0000 2.9770 0.1038
ε∞ 3.741110 3.740792 3.176848 -0.000267 0.018455 -0.000327
O1 0.10463 0.04430 -0.09614
O2 0.11054 -0.03638 0.08873
O3 0.17761 0.00197 -0.01252
O4 -0.23622 -0.07710 0.17190
O5 -0.22567 0.07313 -0.15163
O6 -0.36131 -0.00659 0.01755
O7 -0.10727 -0.05837 0.13270
O8 -0.11386 0.04841 -0.12898
O9 -0.20308 -0.00179 0.01108
O10 0.23622 0.07710 -0.17190
O11 0.22567 -0.07313 0.15163
O12 0.36131 0.00659 -0.01755
O13 0.11386 -0.04841 0.12898
O14 0.20308 0.00179 -0.01108
O15 0.10727 0.05837 -0.13270
O16 -0.10463 -0.04430 0.09614
O17 -0.11054 0.03638 -0.08873
O18 -0.17761 -0.00197 0.01252
As1 -0.11511 0.09652 -0.00424
As2 0.09754 0.10246 -0.01091
As3 -0.00037 0.28354 0.01540
As4 0.00037 -0.28354 -0.01540
As5 0.11511 -0.09652 0.00424
As6 -0.09754 -0.10246 0.01091
Er1 -0.02565 0.00053 0.00242
Er2 0.02565 -0.00053 -0.00242

strain xz -2%
stress -0.1187 -0.0562 -0.1217 0.0000 -2.9770 -0.1038
ε∞ 3.741110 3.740792 3.176848 -0.000267 -0.018455 0.000327
O1 -0.11054 -0.03638 0.08873
O2 -0.10463 0.04430 -0.09614
O3 -0.17761 0.00197 -0.01252
O4 0.22567 0.07313 -0.15163
O5 0.23622 -0.07709 0.17190
O6 0.36131 -0.00659 0.01755
O7 0.11386 0.04841 -0.12898
O8 0.10727 -0.05837 0.13270
O9 0.20308 -0.00179 0.01108
O10 -0.22567 -0.07313 0.15163
O11 -0.23622 0.07709 -0.17190
O12 -0.36131 0.00659 -0.01755
O13 -0.10727 0.05837 -0.13270
O14 -0.20308 0.00179 -0.01108
O15 -0.11386 -0.04841 0.12898
O16 0.11054 0.03638 -0.08873
O17 0.10463 -0.04430 0.09614
O18 0.17761 -0.00197 0.01252
As1 0.09754 -0.10246 0.01091
As2 -0.11511 -0.09652 0.00424
As3 -0.00037 -0.28354 -0.01540
As4 0.00037 0.28354 0.01540
As5 -0.09754 0.10246 -0.01091
As6 0.11511 0.09652 -0.00424
Er1 0.02565 0.00053 0.00242
Er2 -0.02565 -0.00053 -0.00242

strain xy +2%
stress -0.0448 -0.1147 -0.0481 0.0154 0.1039 2.8301
ε∞ 3.741902 3.741573 3.177563 -0.000026 -0.002338 0.024417
O1 0.00725 -0.05031 0.00724
O2 0.00856 0.05353 -0.00980
O3 -0.08197 0.00640 -0.00373
O4 0.03630 0.10026 -0.04807
O5 0.04429 -0.09989 0.06204
O6 0.21357 -0.00821 0.00535
O7 -0.01211 0.03578 -0.01854
O8 -0.01557 -0.04179 0.01555
O9 0.05341 -0.00373 0.00291
O10 -0.03630 -0.10026 0.04807
O11 -0.04429 0.09989 -0.06204
O12 -0.21357 0.00821 -0.00535
O13 0.01557 0.04179 -0.01555
O14 -0.05341 0.00373 -0.00291
O15 0.01211 -0.03578 0.01854
O16 -0.00725 0.05031 -0.00724
O17 -0.00856 -0.05353 0.00980
O18 0.08197 -0.00640 0.00373
As1 0.06595 -0.36142 -0.06482
As2 -0.06218 -0.35700 -0.06310
As3 0.01070 -0.47031 0.12842
As4 -0.01070 0.47031 -0.12842
As5 -0.06595 0.36142 0.06482
As6 0.06218 0.35700 0.06310
Er1 0.04392 -0.00083 0.00149
Er2 -0.04392 0.00083 -0.00149

strain xy -2%
stress -0.0448 -0.1147 -0.0481 0.0154 -0.1039 -2.8301
ε∞ 3.741902 3.741573 3.177563 -0.000026 0.002338 -0.024417
O1 -0.00856 0.05353 -0.00980
O2 -0.00725 -0.05031 0.00724
O3 0.08197 0.00640 -0.00373
O4 -0.04429 -0.09989 0.06204
O5 -0.03630 0.10026 -0.04807
O6 -0.21357 -0.00821 0.00535
O7 0.01557 -0.04179 0.01555
O8 0.01211 0.03578 -0.01854
O9 -0.05341 -0.00373 0.00291
O10 0.04429 0.09989 -0.06204
O11 0.03630 -0.10026 0.04807
O12 0.21357 0.00821 -0.00535
O13 -0.01211 -0.03578 0.01854
O14 0.05341 0.00373 -0.00291
O15 -0.01557 0.04179 -0.01555
O16 0.00856 -0.05353 0.00980
O17 0.00725 0.05031 -0.00724
O18 -0.08197 -0.00640 0.00373
As1 -0.06218 0.35700 0.06310
As2 0.06595 0.36142 0.06482
As3 0.01070 0.47031 -0.12842
As4 -0.01070 -0.47031 0.12842
As5 0.06218 -0.35700 -0.06310
As6 -0.06595 -0.36142 -0.06482
Er1 -0.04392 -0.00083 0.00149
Er2 0.04392 0.00083 -0.00149
```

For the strain xx, ε∞ xx has the slope (3.787033 − 3.696192)/0.02 = 4.5421. The slope of the inverse is −ε∞⁻¹ (slope) ε∞⁻¹. Here and for the indices, ε∞ is the unstrained one of the permittivity's run, from a mesh of 4×3×3, whose xx, yy, zz, yz, xz and xy are 3.7430, 3.7430, 3.1784, 0.0000, 0.0000, 0.0000. With the light's pairs xx, yy, zz, yz, xz and xy as rows and the strains as columns, and averaged over the symmetry, p with the atoms held is:

```
-0.324  -0.150  -0.062   0.001   0.000   0.000
-0.150  -0.324  -0.062  -0.001   0.000   0.000
-0.012  -0.012  -0.151   0.000   0.000   0.000
 0.010  -0.010   0.000  -0.078   0.000   0.000
 0.000   0.000   0.000   0.000  -0.078   0.010
 0.000   0.000   0.000   0.000   0.001  -0.087
```

The strain's forces shift the atoms by the inverse of the force constants times those forces, and the Raman tensors turn the shifts into a further change of ε∞, 4π/V times their product. That adds:

```
 0.078   0.063   0.165   0.011   0.000   0.000
 0.063   0.078   0.165  -0.011   0.000   0.000
 0.050   0.050   0.188   0.000   0.000   0.000
-0.031   0.031   0.000   0.052   0.000   0.000
 0.000   0.000   0.000   0.000   0.052  -0.031
 0.000   0.000   0.000   0.000   0.011   0.008
```

So the whole tensor is:

```
-0.246  -0.087   0.103   0.012   0.000   0.000
-0.087  -0.246   0.103  -0.012   0.000   0.000
 0.037   0.037   0.037   0.000   0.000   0.000
-0.022   0.022   0.000  -0.026   0.000   0.000
 0.000   0.000   0.000   0.000  -0.026  -0.022
 0.000   0.000   0.000   0.000   0.012  -0.079
```

The strain xx was repeated from a mesh of 6×4×4, which returned these values of ε∞ for its two senses:

```
3.788511 3.763985 3.179873 -0.001189 0.000000 0.000000
3.697510 3.721750 3.177221 0.001172 0.000000 0.000000
```

Its largest entry is p₁₁ = -0.246. The entries with the atoms held miss the crystal's symmetry by up to 0.0005, the tests of the frequencies move the ions' part by up to 0.0004, and the Raman tensors' error by up to 0.0028. That repeat moves its column by up to 0.0008. In quadrature, and rounded up, that is ±0.003. The cutoff and the size of the strains weren't tested.

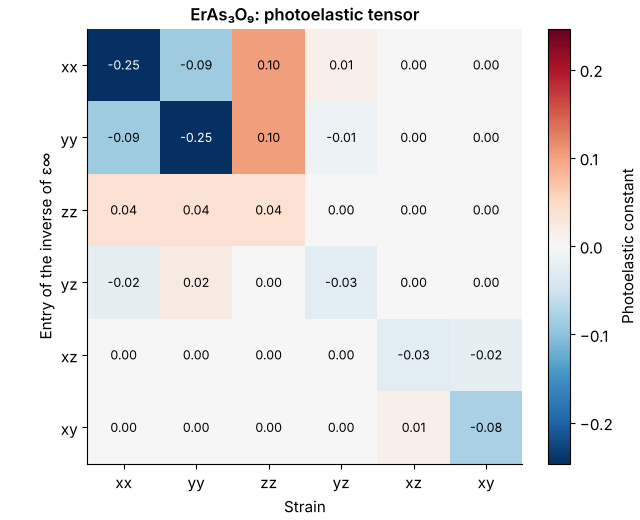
The photoelastic constants of polymorph S2 of ErAs3O9, with the atoms free: the change of each entry of the inverse of ε∞ for each strain.

The same stresses and forces give the elastic constants in GPa, with the atoms free:

```
340.3  142.0   68.2   25.0    0.0    0.0
142.0  340.3   68.2  -25.0    0.0    0.0
 68.2   68.2  180.0    0.0    0.0    0.0
 25.0  -25.0    0.0   55.8    0.0    0.0
  0.0    0.0    0.0    0.0   55.8   25.0
  0.0    0.0    0.0    0.0   25.0   99.2
```

Their inverse gives the strains for a pressure of 1 GPa as -0.1442, -0.1442, -0.4463, 0.0000, 0.0000, 0.0000%. Through p, ε∞ then changes by -0.00032, -0.00032 and 0.00277 along x, y and z, and over 2n that is -0.00008, -0.00008 and 0.00078 in the index for each GPa.

Sound bends light in proportion to n⁶p²/ρv³. The density ρ is 6063 kg/m³, and the speed v of a compression along each axis, taken as √(C/ρ) with that axis's own constant, is 7492, 7492 and 5448 m/s. With the light's polarisation as rows and the sound's direction as columns, the figures in 10⁻¹⁵ s³/kg are:

```
1.25  0.16  0.56
0.16  1.25  0.56
0.02  0.02  0.05
```

That leaves out the coupling to shear waves along an axis of low symmetry.

The error bars are numerical, and rounded up. They leave out the functional's own error, which is usually the larger, and all effects of temperature.

```
Our DFT code, r²SCAN+rVV10, the stress and forces of a strained cell: 26 atoms (P-3m1 at rest), 6×4×4 k-points, 500 eV, 5 s (median of 12 runs) on one NVIDIA H100 GPU
Our DFT code, r²SCAN, ε∞ of a strained cell: 26 atoms (P-3m1 at rest), 4×3×3 k-points, 500 eV, 30 s (median of 12 runs) on one NVIDIA H100 GPU
Our DFT code, r²SCAN, ε∞ of a strained cell, from a finer mesh: 26 atoms (P-3m1 at rest), 6×4×4 k-points, 500 eV, 70 s (median of 2 runs) on one NVIDIA H100 GPU
```
